# Polymorphs under pressure: Mg5Zn8Sn5O4F28, polymorph F1

DFT here is VASP in r²SCAN+rVV10.

The nominal charges in Mg5Zn8Sn5O4F28 are Mg +2, Zn +2, Sn +2, O -2 and F -1.

## The polymorphs of Mg5Zn8Sn5O4F28 under pressure

Pressure favours the denser polymorph, since its free energy rises at a rate equal to its volume. All are counted from F1, which has the lowest free energy at 300 K among those calculated in DFT, though it need not have the lowest static energy. To first order, one that lies ΔF above it and differs in volume by ΔV overtakes it at P = −ΔF/ΔV, where one GPa times one Å³ is 6.2415 meV. The static energy ΔE gives a second estimate, without vibrations or the orderings' entropy.

No new runs are needed for this. A static energy is that of the polymorph's lowest state, as it was relaxed for the ranking in r²SCAN+rVV10, with no spin–orbit coupling, and a volume is the mean over its states by their shares at 300 K. The free energies are those of the polymorphs' ranking, which adds the learned potential's harmonic vibrations and the orderings' entropy to DFT's energies. A relaxation settles a volume only roughly, so a ΔV within a chosen 0.5%, here 0.064 Å³/atom, is taken to leave the crossing unresolved.

| polymorph | volume (Å³/atom) | ΔV (Å³/atom) | ΔF at 300 K (meV/atom) | static ΔE (meV/atom) | crossing at 300 K (GPa) | static crossing (GPa) |
| --- | --- | --- | --- | --- | --- | --- |
| F1 | 12.729 | 0.000 | 0.00 | 0.00 | — | — |
| F2 | 12.692 | -0.037 | +0.29 | +0.26 | unresolved | unresolved |
| F3 | 12.522 | -0.207 | +1.93 | +1.19 | 1.49 | 0.92 |
| S6 | 12.683 | -0.046 | +2.44 | +2.14 | unresolved | unresolved |
| S5 | 12.535 | -0.194 | +2.70 | +2.03 | 2.23 | 1.68 |
| S7 | 12.550 | -0.179 | +2.85 | +2.29 | 2.55 | 2.05 |
| S8 | 12.530 | -0.199 | +2.97 | +2.77 | 2.39 | 2.23 |
| S10 | 12.503 | -0.226 | +3.05 | +2.91 | 2.16 | 2.06 |
| S86 | 14.013 | +1.284 | +14.00 | +13.78 | none | none |

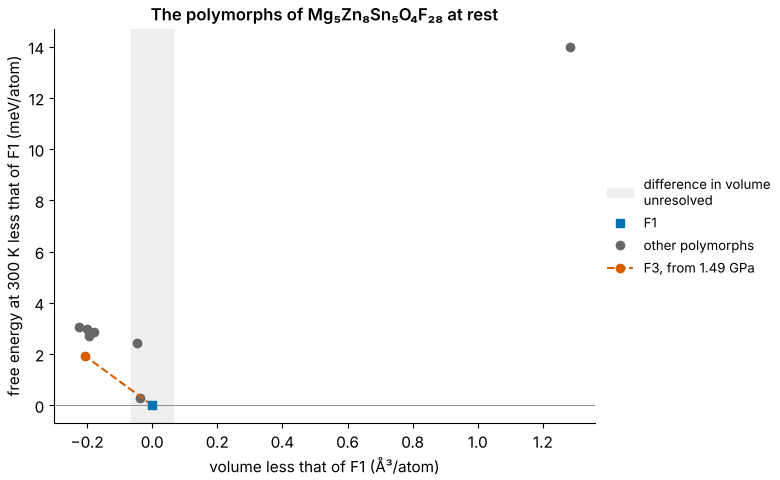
Each polymorph's free energy at 300 K against its static volume, both counted from those of F1. Pressure favours the points to the left. A dashed line leads to each polymorph that takes over, and its steepness is proportional to the pressure at which it does.

First order neglects that two polymorphs may compress differently, so it holds only at a pressure that is small beside the bulk modulus. That of F1 is 65.6 GPa, and the order is followed to a fifth of it, 13.1 GPa. At 300 K, F3 takes over from F1 at 1.93/(0.207 × 6.2415) = 1.49 GPa. Moving their difference in volume by 0.064 either way makes that 1.14 to 2.16 GPa, and each meV per atom of error in their free energies moves it by 0.77 GPa. Allowing for a volume that is up to 0.064 Å³/atom smaller than calculated, F2 might overtake F1 below 1.49 GPa. Allowing for a volume that is up to 0.064 Å³/atom smaller than calculated, S5, S7, S8 and S10 might overtake F3 below 13.1 GPa.

### How far to trust it

The thermal terms are the learned potential's and harmonic, which is poor for a polymorph with soft modes, and nothing here measures their error. The volumes are static ones at rest, so thermal expansion is left out. Only polymorphs that were calculated in DFT are compared, so a denser one that is high at rest would be missed, and so would decomposition into other compounds.
